# The orderings of BeCr2Pt2F12 on framework F3

The nominal charges in BeCr2Pt2F12 are Be +2, Cr +3, Pt +2 and F -1. This lists ways in which its elements can be arranged on one framework, each relaxed, atoms and cell together. These energies come from a learned interatomic potential, not from DFT, and are for static structures at zero pressure.

Framework F3 was taken from state S23. In its cell of 51 atoms, Be and Pt share sites, which gives 84 arrangements. With the shared sites taken as alike it has space group P1, and 1 symmetry operations map the cell on itself. Symmetry leaves 84 distinct ones, and all were relaxed. In 33 the atoms left the framework as they relaxed.

The mean cell, in Å and degrees: a 3.809, b 4.847, c 37.856, α 86.2, β 88.9, γ 66.6
Its other atoms, in fractional coordinates:
Cr 0.315 0.791 0.733
Cr 0.926 0.525 0.925
Cr 0.667 0.126 0.400
Cr 0.761 0.877 0.604
Cr 0.012 0.459 0.063
Cr 0.115 0.195 0.273
F 0.419 0.536 0.775
F 0.830 0.761 0.881
F 0.472 0.350 0.835
F 0.177 0.992 0.820
F 0.160 0.137 0.760
F 0.816 0.791 0.733
F 0.093 0.173 0.899
F 0.427 0.522 0.925
F 0.482 0.449 0.706
F 0.213 0.046 0.691
F 0.739 0.880 0.950
F 0.031 0.288 0.968
F 0.795 0.879 0.443
F 0.646 0.120 0.561
F 0.626 0.327 0.493
F 0.949 0.691 0.509
F 0.464 0.477 0.426
F 0.167 0.125 0.400
F 0.937 0.524 0.578
F 0.260 0.878 0.604
F 0.858 0.777 0.373
F 0.538 0.375 0.357
F 0.574 0.225 0.631
F 0.880 0.629 0.647
F 0.124 0.222 0.107
F 0.996 0.434 0.229
F 0.974 0.637 0.159
F 0.279 0.031 0.175
F 0.819 0.812 0.089
F 0.512 0.458 0.063
F 0.297 0.843 0.247
F 0.615 0.195 0.273
F 0.200 0.104 0.038
F 0.906 0.695 0.020
F 0.948 0.545 0.299
F 0.219 0.947 0.316
The shared sites:
1 0.846 0.092 0.861
2 0.273 0.254 0.797
3 0.469 0.992 0.994
4 0.788 0.416 0.536
5 0.208 0.593 0.467
6 0.273 0.329 0.668
7 0.135 0.738 0.203
8 0.550 0.924 0.132
9 0.058 0.660 0.336

Each line gives the elements on the shared sites in that order, the space group before relaxing if it isn't P1, the number of arrangements that symmetry makes the same as this one, the relaxed volume in Å³/atom, and the energy in meV per atom above the lowest state of BeCr2Pt2F12 that the search found. 

Be Pt Pt Pt Be Pt Pt Be Pt, ×1, 12.56, +65.8, left the framework
Pt Be Pt Be Be Pt Pt Pt Pt, ×1, 12.64, +61.6, left the framework
Pt Pt Be Pt Be Be Pt Pt Pt, ×1, 12.46, +40.5
Pt Pt Pt Pt Be Pt Be Be Pt, ×1, 12.55, +65.7, left the framework
Be Pt Pt Pt Be Pt Be Pt Pt, ×1, 12.58, +66.3, left the framework
Be Be Pt Be Pt Pt Pt Pt Pt, ×1, 12.75, +59.6, left the framework
Pt Pt Be Be Pt Pt Pt Pt Be, ×1, 12.46, +33.3, left the framework
Pt Be Be Pt Pt Pt Pt Pt Be, ×1, 12.46, +34.7, left the framework
Pt Pt Be Pt Pt Be Be Pt Pt, ×1, 12.50, +64.1
Pt Be Pt Be Pt Pt Pt Be Pt, ×1, 12.75, +123.6
Pt Be Pt Pt Pt Be Pt Pt Be, ×1, 12.53, +60.1
Pt Pt Pt Be Pt Be Pt Pt Be, ×1, 12.49, +63.7
Pt Pt Be Pt Pt Be Pt Be Pt, ×1, 12.54, +92.6
Pt Be Pt Be Pt Pt Be Pt Pt, ×1, 12.78, +121.9
Be Pt Be Pt Pt Be Pt Pt Pt, ×1, 12.36, +2.8, left the framework
Be Pt Pt Pt Pt Pt Be Be Pt, ×1, 12.44, +4.3, left the framework
Pt Be Pt Be Pt Pt Pt Pt Be, ×1, 12.45, +34.8
Pt Be Be Pt Pt Pt Pt Be Pt, ×1, 12.64, +92.5
Pt Pt Pt Be Pt Be Be Pt Pt, ×1, 12.58, +63.0
Pt Be Pt Pt Pt Be Be Pt Pt, ×1, 12.67, +90.7
Pt Pt Be Be Pt Pt Pt Be Pt, ×1, 12.64, +125.2
Be Pt Pt Pt Pt Pt Pt Be Be, ×1, 12.47, +34.5
Be Pt Be Be Pt Pt Pt Pt Pt, ×1, 12.53, +33.1
Be Be Be Pt Pt Pt Pt Pt Pt, ×1, 12.63, +29.4, left the framework
Be Pt Pt Pt Pt Pt Be Pt Be, ×1, 12.49, +33.5
Be Be Pt Pt Pt Be Pt Pt Pt, ×1, 12.56, +30.6
Be Pt Pt Be Pt Be Pt Pt Pt, ×1, 12.48, +34.0
Pt Pt Be Pt Pt Be Pt Pt Be, ×1, 12.40, +32.9
Pt Be Be Pt Pt Pt Be Pt Pt, ×1, 12.72, +90.5
Pt Pt Pt Be Pt Be Pt Be Pt, ×1, 12.59, +95.6
Pt Be Pt Pt Pt Be Pt Be Pt, ×1, 12.62, +92.1
Pt Pt Be Be Pt Pt Be Pt Pt, ×1, 12.63, +63.7, left the framework
Pt Pt Pt Pt Pt Pt Be Be Be, ×1, 12.44, +33.7, left the framework
Pt Pt Be Be Be Pt Pt Pt Pt, ×1, 12.46, +4.1, left the framework
Pt Pt Pt Pt Be Pt Pt Be Be, ×1, 12.62, +62.1, left the framework
Pt Be Be Pt Be Pt Pt Pt Pt, ×1, 12.62, +92.7
Be Pt Pt Pt Be Pt Pt Pt Be, ×1, 12.47, +34.0
Pt Be Pt Pt Be Be Pt Pt Pt, ×1, 12.62, +92.3
Pt Pt Pt Pt Be Pt Be Pt Be, ×1, 12.60, +94.7, left the framework
Pt Pt Pt Be Be Be Pt Pt Pt, ×1, 12.44, +34.1, left the framework
Be Pt Be Pt Pt Pt Be Pt Pt, ×1, 12.52, +33.3, left the framework
Be Pt Pt Pt Pt Be Pt Be Pt, ×1, 12.46, +34.6
Pt Be Pt Pt Pt Pt Be Pt Be, ×1, 12.47, +34.5
Pt Pt Pt Be Pt Pt Be Pt Be, ×1, 12.63, +124.2
Pt Be Pt Be Pt Be Pt Pt Pt, ×1, 12.68, +90.5
Pt Pt Be Pt Pt Pt Be Be Pt, ×1, 12.43, +4.1, left the framework
Pt Be Be Be Pt Pt Pt Pt Pt, ×1, 12.74, +90.4
Pt Pt Pt Pt Pt Be Be Be Pt, ×1, 12.45, +34.0, left the framework
Pt Be Pt Pt Pt Pt Pt Be Be, ×1, 12.62, +92.7
Pt Pt Pt Be Pt Pt Pt Be Be, ×1, 12.58, +97.9
Be Pt Be Pt Pt Pt Pt Be Pt, ×1, 12.48, +33.6, left the framework
Be Pt Pt Be Pt Pt Pt Pt Be, ×1, 12.46, +34.7
Be Be Pt Pt Pt Pt Pt Pt Be, ×1, 12.56, +30.2
Be Pt Pt Pt Pt Be Be Pt Pt, ×1, 12.48, +34.2
Be Pt Pt Pt Be Be Pt Pt Pt, ×1, 12.45, +34.9
Pt Pt Be Pt Be Pt Be Pt Pt, ×1, 12.58, +95.9
Pt Pt Pt Pt Be Be Pt Be Pt, ×1, 12.59, +94.9
Pt Pt Pt Be Be Pt Pt Pt Be, ×1, 12.45, +63.6, left the framework
Pt Pt Be Pt Be Pt Pt Be Pt, ×1, 12.55, +95.2
Pt Pt Pt Pt Be Be Be Pt Pt, ×1, 12.57, +95.9
Pt Be Pt Pt Be Pt Pt Pt Be, ×1, 12.63, +92.1
Be Pt Be Pt Be Pt Pt Pt Pt, ×1, 12.46, +34.7, left the framework
Pt Be Pt Pt Be Pt Be Pt Pt, ×1, 12.78, +154.3
Pt Pt Pt Pt Be Be Pt Pt Be, ×1, 12.50, +63.3
Pt Pt Pt Be Be Pt Be Pt Pt, ×1, 12.59, +65.1, left the framework
Be Pt Pt Be Be Pt Pt Pt Pt, ×1, 12.43, +4.4, left the framework
Be Be Pt Pt Be Pt Pt Pt Pt, ×1, 12.66, +62.8, left the framework
Pt Be Pt Pt Be Pt Pt Be Pt, ×1, 12.71, +124.0, left the framework
Pt Pt Be Pt Be Pt Pt Pt Be, ×1, 12.49, +63.5, left the framework
Pt Pt Pt Be Be Pt Pt Be Pt, ×1, 12.54, +65.6, left the framework
Pt Pt Be Pt Pt Pt Be Pt Be, ×1, 12.51, +33.7, left the framework
Pt Pt Pt Be Pt Pt Be Be Pt, ×1, 12.58, +65.0, left the framework
Pt Be Be Pt Pt Be Pt Pt Pt, ×1, 12.54, +60.1
Pt Pt Be Be Pt Be Pt Pt Pt, ×1, 12.52, +64.1
Pt Be Pt Pt Pt Pt Be Be Pt, ×1, 12.63, +61.5, left the framework
Pt Pt Pt Pt Pt Be Pt Be Be, ×1, 12.50, +63.8
Be Pt Pt Pt Pt Be Pt Pt Be, ×1, 12.35, +3.0
Be Be Pt Pt Pt Pt Be Pt Pt, ×1, 12.75, +59.6, left the framework
Be Pt Pt Be Pt Pt Be Pt Pt, ×1, 12.64, +64.1
Be Be Pt Pt Pt Pt Pt Be Pt, ×1, 12.68, +62.8, left the framework
Be Pt Pt Be Pt Pt Pt Be Pt, ×1, 12.58, +66.1
Be Pt Be Pt Pt Pt Pt Pt Be, ×1, 12.37, +3.0
Pt Pt Be Pt Pt Pt Pt Be Be, ×1, 12.55, +92.6
Pt Pt Pt Pt Pt Be Be Pt Be, ×1, 12.50, +63.4

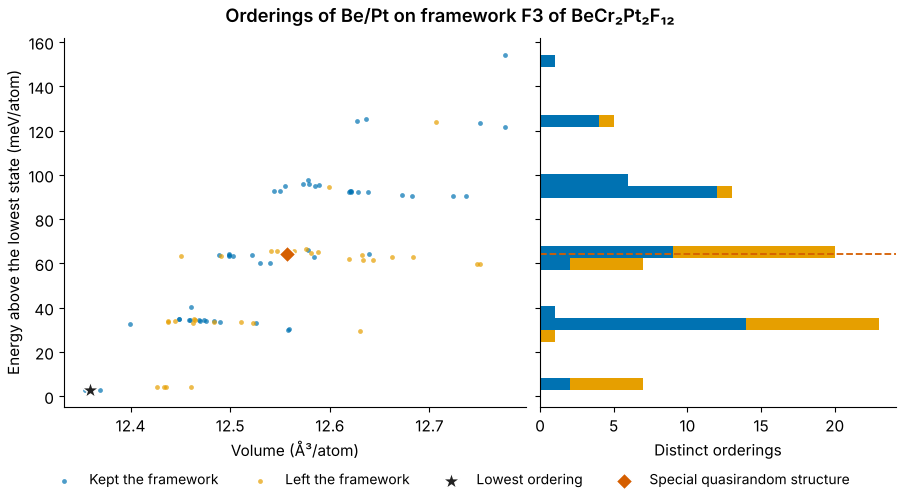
The 84 distinct orderings of Be/Pt in the 51-atom cell of framework F3 lie from +2.8 to +154.3 meV/atom once relaxed. The special quasirandom structure lies at +64.5. The mean over all arrangements is +61.0. In 33 the atoms left the framework.
